# The statistical mechanics of V3Sn5ClO12

The nominal charges in V3Sn5ClO12 are V +5, Sn +2, Cl -1 and O -2. This works out the orderings within each of its polymorphs, which polymorph is lowest at each temperature, and whether it would split into other compounds. These energies come from a learned interatomic potential, not from DFT, and are for static structures at zero pressure. Heights are in meV per atom above the lowest state that the search found. A structure is given by its space group, its conventional cell in Å and degrees, and one atom of each site, with its Wyckoff position and fractional coordinates. Wave vectors and meshes refer to the primitive cell that was calculated, which isn't always the one printed. An atom's neighbours are those within 1.2 times the distance of its nearest, with each distance scaled by the two atoms' covalent radii, and any within the sum of those radii.

## Exchanges

The energy in eV to exchange two atoms and relax, from the cheapest to the dearest exchange tried:
In S1, in a cell of 42 atoms: O with Cl, 1.33 to 2.95; V with Sn, 0.10 to 2.56.
In S233, in a cell of 42 atoms: O with Cl, 0.76 to 3.09; V with Sn, -0.09 to 2.98.
In S373, in a cell of 42 atoms: O with Cl, 0.89 to 2.63; V with Sn, -0.01 to 3.76.

## Framework F1

Framework F1 was taken from state S1. In its cell of 63 atoms, V and Sn share sites, which gives 1307504 arrangements. With the shared sites taken as alike it has space group Cm, and 2 symmetry operations map the cell on itself. 3150 distinct ones were relaxed. A lattice cluster expansion proposed most of them, by importance sampling, but every energy is the potential's own.

At 300 K, kT = 0.02585 eV. For F1, the 10 largest terms g exp(−ΔE/kT), with ΔE in eV for the cell of 63 atoms above its lowest ordering, and g the number of arrangements that an ordering stands for:
2 × exp(−0.0000/0.02585) = 2
2 × exp(−0.0621/0.02585) = 0.1814
31.55 × exp(−0.1724/0.02585) = 0.04003
2 × exp(−0.1230/0.02585) = 0.01718
2 × exp(−0.1230/0.02585) = 0.01714
2 × exp(−0.1270/0.02585) = 0.0147
2 × exp(−0.1270/0.02585) = 0.0147
2 × exp(−0.1271/0.02585) = 0.01463
87.33 × exp(−0.2436/0.02585) = 0.007056
9.459 × exp(−0.1883/0.02585) = 0.006493
The other 3140 orderings add 0.04071.
Z = 2.354, so F = −kT ln Z = -0.0221 eV for the cell, or -0.35 meV/atom. The mean ΔE is 0.0172 eV, so S = ln Z + ⟨ΔE⟩/kT = 0.856 + 0.664 = 1.520 k for the cell, against ln 1307504 = 14.084 k for a random arrangement.

At 900 K, kT = 0.07756 eV. For F1, the 10 largest terms g exp(−ΔE/kT), with ΔE in eV for the cell of 63 atoms above its lowest ordering, and g the number of arrangements that an ordering stands for:
267.4 × exp(−0.3122/0.07756) = 4.773
87.33 × exp(−0.2436/0.07756) = 3.775
31.55 × exp(−0.1724/0.07756) = 3.416
216.5 × exp(−0.3532/0.07756) = 2.277
2 × exp(−0.0000/0.07756) = 2
221.8 × exp(−0.3706/0.07756) = 1.864
57.05 × exp(−0.2666/0.07756) = 1.835
97.11 × exp(−0.3119/0.07756) = 1.742
220.2 × exp(−0.3813/0.07756) = 1.614
48.79 × exp(−0.2855/0.07756) = 1.229
The other 3140 orderings add 55.4.
Z = 79.92, so F = −kT ln Z = -0.3398 eV for the cell, or -5.39 meV/atom. The mean ΔE is 0.3336 eV, so S = ln Z + ⟨ΔE⟩/kT = 4.381 + 4.301 = 8.682 k for the cell, against ln 1307504 = 14.084 k for a random arrangement.

For F1 against temperature: the mean energy and the free energy of the arrangements (meV/atom above the lowest state, without vibrations), their entropy and heat capacity (k per atom), the lowest ordering's share, and the Warren–Cowley parameters of nearest shared sites (V-Sn), which are negative where unlike neighbours are commoner than by chance. Where the atoms' sizes differ much, that shell can miss the longer bonds, and since the parameters are normalised by the overall composition they can then pass their usual bounds. An ordering's symmetry copies count as arrangements here. A random arrangement's entropy is 0.224 k per atom.
100 K: E +0.8, F +0.8, S 0.011, C 0.001, lowest 100%, α -0.07
200 K: E +0.9, F +0.6, S 0.014, C 0.010, lowest 97%, α -0.06
300 K: E +1.1, F +0.5, S 0.024, C 0.054, lowest 85%, α -0.05; 3.1% rests on samples worth 3 independent ones
450 K: E +2.6, F -0.1, S 0.069, C 0.158, lowest 45%, α -0.02; 31% rests on samples worth 10 independent ones
600 K: E +4.4, F -1.3, S 0.110, C 0.109, lowest 15%, α 0.00; 63% rests on samples worth 23 independent ones
750 K: E +5.5, F -2.8, S 0.128, C 0.063, lowest 5.6%, α 0.01; 78% rests on samples worth 38 independent ones
900 K: E +6.1, F -4.5, S 0.138, C 0.042, lowest 2.5%, α 0.01; 84% rests on samples worth 54 independent ones
1050 K: E +6.6, F -6.4, S 0.143, C 0.032, lowest 1.3%, α 0.01; 87% rests on samples worth 68 independent ones
1200 K: E +7.0, F -8.2, S 0.147, C 0.025, lowest 0.8%, α 0.02; 89% rests on samples worth 82 independent ones
1500 K: E +7.5, F -12.1, S 0.152, C 0.019, lowest 0.4%, α 0.02; 91% rests on samples worth 108 independent ones
1800 K: E +8.0, F -16.1, S 0.155, C 0.015, lowest 0.2%, α 0.02; 92% rests on samples worth 129 independent ones

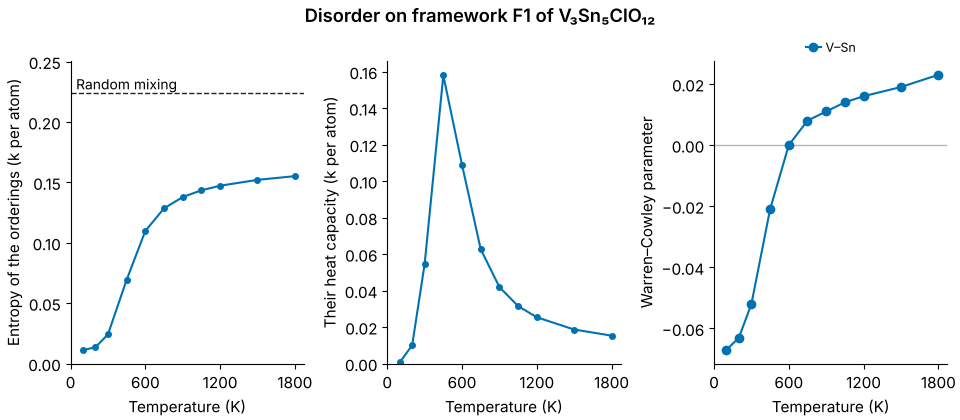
The orderings of framework F1 in equilibrium, without vibrations. Their entropy is 0.024 k per atom at 300 K and 0.138 at 900 K, against 0.224 for random mixing. A negative Warren–Cowley parameter means that unlike neighbours are commoner than by chance.

The lowest ordering of F1:
P1; a 8.477, b 8.494, c 13.194, α 72.7, β 72.8, γ 66.4
V 0.845 0.846 0.314
V 0.572 0.576 0.140
V 0.594 0.595 0.696
V 0.275 0.275 0.094
V 0.945 0.616 0.561
V 0.241 0.907 0.137
V 0.011 0.012 0.939
V 0.615 0.945 0.561
V 0.905 0.243 0.137
Sn 0.611 0.945 0.098
Sn 0.424 0.094 0.844
Sn 0.289 0.290 0.562
Sn 0.335 0.675 0.933
Sn 0.431 0.763 0.382
Sn 0.095 0.424 0.842
Sn 0.518 0.179 0.303
Sn 0.095 0.097 0.375
Sn 0.246 0.911 0.680
Sn 0.945 0.612 0.098
Sn 0.768 0.768 0.827
Sn 0.178 0.519 0.303
Sn 0.674 0.336 0.933
Sn 0.760 0.433 0.382
Sn 0.910 0.247 0.680
Cl 0.434 0.435 0.616
Cl 0.102 0.770 0.608
Cl 0.769 0.103 0.608
O 0.344 0.678 0.776
O 0.459 0.798 0.208
O 0.587 0.913 0.344
O 0.482 0.801 0.579
O 0.718 0.719 0.034
O 0.406 0.407 0.972
O 0.372 0.706 0.068
O 0.448 0.448 0.265
O 0.266 0.943 0.881
O 0.511 0.166 0.463
O 0.396 0.062 0.672
O 0.820 0.821 0.171
O 0.014 0.015 0.778
O 0.130 0.131 0.199
O 0.248 0.250 0.349
O 0.137 0.139 0.570
O 0.388 0.051 0.029
O 0.068 0.754 0.970
O 0.034 0.035 0.059
O 0.102 0.788 0.259
O 0.943 0.266 0.881
O 0.165 0.512 0.463
O 0.061 0.397 0.672
O 0.481 0.161 0.162
O 0.676 0.346 0.776
O 0.795 0.461 0.208
O 0.911 0.588 0.344
O 0.800 0.483 0.579
O 0.052 0.388 0.030
O 0.752 0.070 0.970
O 0.705 0.371 0.068
O 0.787 0.102 0.259
O 0.607 0.608 0.863
O 0.835 0.836 0.452
O 0.742 0.743 0.668
O 0.160 0.485 0.162
V has 6 Cl/O at 1.72–2.50 Å; Sn has 2 to 6 Cl/O at 2.00–2.56 Å.
Volume 12.92 Å³/atom. Energy +0.8 meV/atom.

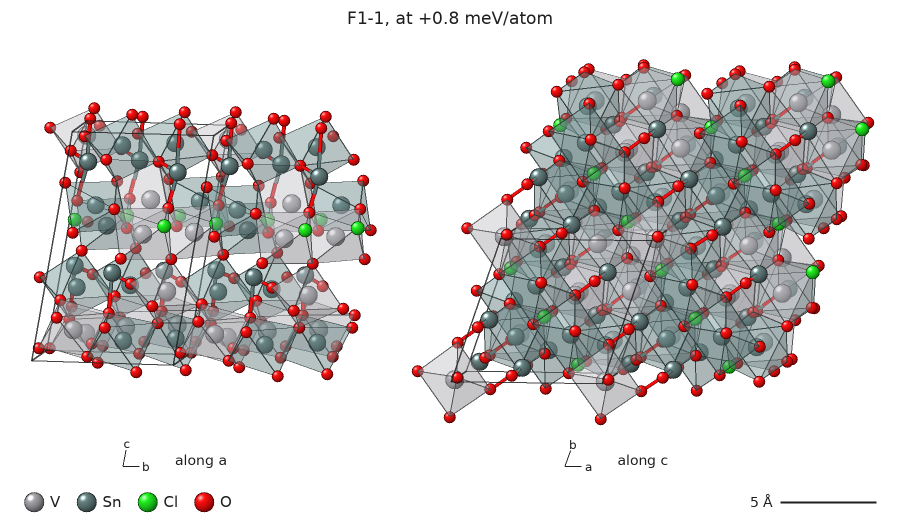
F1-1, at +0.8 meV/atom, seen along a (left) and along c (right), with its conventional cell outlined. Polyhedra are drawn round V and Sn where four to nine neighbours enclose it.

The special quasirandom structure of F1, relaxed:
P1; a 8.477, b 8.489, c 13.422, α 72.3, β 72.3, γ 66.4
V 0.332 0.669 0.914
V 0.565 0.570 0.706
V 0.094 0.413 0.833
V 0.966 0.642 0.575
V 0.495 0.172 0.316
V 0.231 0.894 0.706
V 0.945 0.607 0.093
V 0.621 0.948 0.570
V 0.168 0.496 0.316
Sn 0.610 0.940 0.104
Sn 0.433 0.097 0.825
Sn 0.310 0.304 0.568
Sn 0.833 0.835 0.316
Sn 0.562 0.568 0.132
Sn 0.415 0.753 0.379
Sn 0.272 0.281 0.096
Sn 0.232 0.894 0.132
Sn 0.004 0.992 0.921
Sn 0.088 0.090 0.375
Sn 0.768 0.767 0.825
Sn 0.899 0.235 0.129
Sn 0.663 0.341 0.919
Sn 0.758 0.422 0.368
Sn 0.903 0.239 0.697
Cl 0.489 0.488 0.578
Cl 0.145 0.811 0.583
Cl 0.825 0.159 0.569
O 0.312 0.645 0.780
O 0.450 0.787 0.204
O 0.564 0.908 0.356
O 0.486 0.822 0.617
O 0.715 0.722 0.036
O 0.403 0.412 0.974
O 0.371 0.706 0.046
O 0.431 0.436 0.257
O 0.266 0.931 0.840
O 0.510 0.164 0.463
O 0.478 0.115 0.661
O 0.817 0.805 0.173
O 0.970 0.982 0.781
O 0.119 0.124 0.197
O 0.235 0.237 0.365
O 0.161 0.144 0.630
O 0.387 0.049 0.036
O 0.074 0.733 0.977
O 0.040 0.037 0.050
O 0.104 0.769 0.262
O 0.941 0.271 0.852
O 0.166 0.508 0.471
O 0.127 0.450 0.686
O 0.472 0.148 0.176
O 0.647 0.309 0.781
O 0.793 0.457 0.193
O 0.906 0.566 0.363
O 0.817 0.499 0.632
O 0.058 0.383 0.016
O 0.739 0.077 0.978
O 0.703 0.375 0.049
O 0.768 0.105 0.255
O 0.597 0.604 0.841
O 0.830 0.843 0.468
O 0.780 0.810 0.661
O 0.129 0.475 0.177
V has 2 to 6 Cl/O at 1.73–2.51 Å (uncounted ones from 2.32); Sn has 2 or 6 Cl/O at 1.98–2.63 Å (uncounted ones from 2.67).
Volume 13.08 Å³/atom. Energy +61.5 meV/atom.

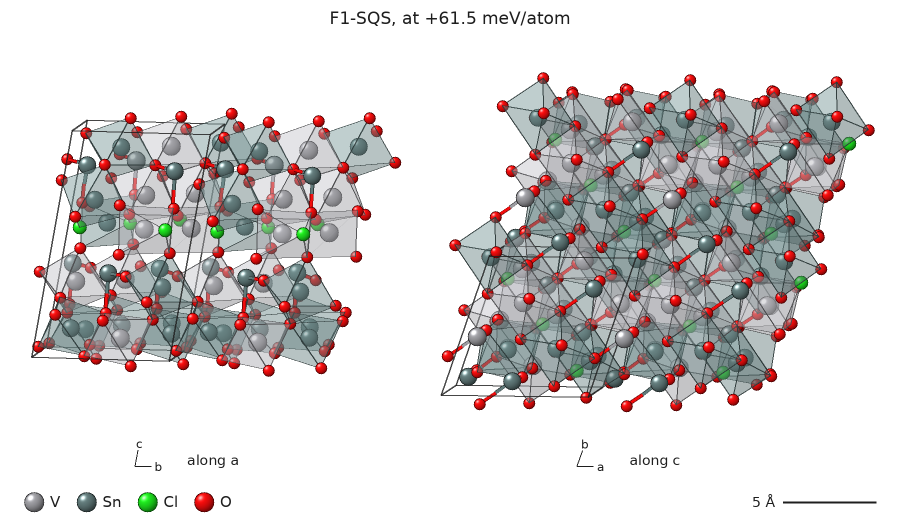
F1-SQS, at +61.5 meV/atom, seen along a (left) and along c (right), with its conventional cell outlined. Polyhedra are drawn round V and Sn where four to nine neighbours enclose it.

## Framework F2

Framework F2 was taken from state S233. In its cell of 42 atoms, V and Sn share sites, which gives 8008 arrangements. With the shared sites taken as alike it has space group P1, and 1 symmetry operations map the cell on itself. 713 distinct ones were relaxed. A lattice cluster expansion proposed most of them, by importance sampling, but every energy is the potential's own. In 11 the atoms left the framework as they relaxed.

At 300 K, kT = 0.02585 eV. For F2, the 10 largest terms g exp(−ΔE/kT), with ΔE in eV for the cell of 42 atoms above its lowest ordering, and g the number of arrangements that an ordering stands for:
1 × exp(−0.0000/0.02585) = 1
1 × exp(−0.0036/0.02585) = 0.871
1 × exp(−0.0118/0.02585) = 0.6325
1 × exp(−0.0133/0.02585) = 0.5975
1 × exp(−0.0404/0.02585) = 0.2092
1 × exp(−0.0515/0.02585) = 0.1362
1 × exp(−0.0887/0.02585) = 0.03235
1 × exp(−0.1173/0.02585) = 0.01072
1 × exp(−0.1245/0.02585) = 0.008104
1 × exp(−0.1250/0.02585) = 0.007935
The other 703 orderings add 0.01237.
Z = 3.518, so F = −kT ln Z = -0.0325 eV for the cell, or -0.77 meV/atom. The mean ΔE is 0.0120 eV, so S = ln Z + ⟨ΔE⟩/kT = 1.258 + 0.463 = 1.721 k for the cell, against ln 8008 = 8.988 k for a random arrangement.

At 900 K, kT = 0.07756 eV. For F2, the 10 largest terms g exp(−ΔE/kT), with ΔE in eV for the cell of 42 atoms above its lowest ordering, and g the number of arrangements that an ordering stands for:
1 × exp(−0.0000/0.07756) = 1
1 × exp(−0.0036/0.07756) = 0.955
1 × exp(−0.0118/0.07756) = 0.8584
1 × exp(−0.0133/0.07756) = 0.8423
1 × exp(−0.0404/0.07756) = 0.5936
1 × exp(−0.0515/0.07756) = 0.5145
1 × exp(−0.0887/0.07756) = 0.3186
1 × exp(−0.1173/0.07756) = 0.2205
1 × exp(−0.1245/0.07756) = 0.2009
1 × exp(−0.1250/0.07756) = 0.1995
The other 703 orderings add 1.45.
Z = 7.153, so F = −kT ln Z = -0.1526 eV for the cell, or -3.63 meV/atom. The mean ΔE is 0.0814 eV, so S = ln Z + ⟨ΔE⟩/kT = 1.968 + 1.050 = 3.017 k for the cell, against ln 8008 = 8.988 k for a random arrangement.

For F2 against temperature: the mean energy and the free energy of the arrangements (meV/atom above the lowest state, without vibrations), their entropy and heat capacity (k per atom), the lowest ordering's share, and the Warren–Cowley parameters of nearest shared sites (V-Sn), which are negative where unlike neighbours are commoner than by chance. Where the atoms' sizes differ much, that shell can miss the longer bonds, and since the parameters are normalised by the overall composition they can then pass their usual bounds. An ordering's symmetry copies count as arrangements here. A random arrangement's entropy is 0.214 k per atom.
100 K: E +6.8, F +6.5, S 0.029, C 0.010, lowest 47%, α -0.15
200 K: E +6.9, F +6.2, S 0.036, C 0.010, lowest 34%, α -0.14
300 K: E +7.0, F +5.9, S 0.041, C 0.014, lowest 28%, α -0.14
450 K: E +7.2, F +5.3, S 0.048, C 0.020, lowest 23%, α -0.13
600 K: E +7.5, F +4.7, S 0.055, C 0.030, lowest 20%, α -0.12
750 K: E +8.0, F +3.9, S 0.063, C 0.043, lowest 17%, α -0.12; 1.8% rests on samples worth 12 independent ones
900 K: E +8.6, F +3.0, S 0.072, C 0.057, lowest 14%, α -0.11; 4.4% rests on samples worth 15 independent ones
1050 K: E +9.4, F +2.1, S 0.081, C 0.065, lowest 12%, α -0.11; 8.0% rests on samples worth 18 independent ones
1200 K: E +10.3, F +0.9, S 0.090, C 0.068, lowest 10%, α -0.10; 12% rests on samples worth 20 independent ones
1500 K: E +12.0, F -1.6, S 0.105, C 0.063, lowest 6.8%, α -0.10; 21% rests on samples worth 24 independent ones
1800 K: E +13.5, F -4.4, S 0.116, C 0.055, lowest 4.9%, α -0.09; 28% rests on samples worth 27 independent ones

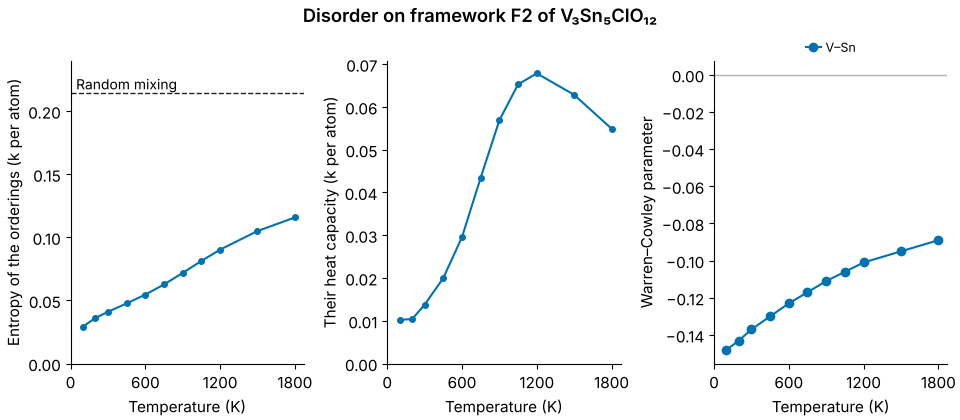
The orderings of framework F2 in equilibrium, without vibrations. Their entropy is 0.041 k per atom at 300 K and 0.072 at 900 K, against 0.214 for random mixing. A negative Warren–Cowley parameter means that unlike neighbours are commoner than by chance.

The lowest ordering of F2:
P1; a 6.201, b 7.312, c 12.763, α 98.5, β 97.0, γ 102.2
V 0.643 0.120 0.431
V 0.734 0.044 0.865
V 0.946 0.433 0.286
V 0.401 0.680 0.907
V 0.120 0.388 0.068
V 0.419 0.427 0.285
Sn 0.897 0.674 0.902
Sn 0.286 0.962 0.166
Sn 0.012 0.340 0.691
Sn 0.619 0.393 0.069
Sn 0.354 0.773 0.622
Sn 0.789 0.972 0.169
Sn 0.162 0.186 0.438
Sn 0.516 0.339 0.692
Sn 0.234 0.052 0.868
Sn 0.856 0.781 0.621
Cl 0.071 0.843 0.387
Cl 0.729 0.495 0.435
O 0.192 0.530 0.214
O 0.420 0.871 0.796
O 0.796 0.505 0.657
O 0.213 0.443 0.394
O 0.706 0.855 0.964
O 0.390 0.537 0.021
O 0.028 0.191 0.939
O 0.737 0.182 0.740
O 0.854 0.252 0.135
O 0.442 0.181 0.539
O 0.864 0.167 0.326
O 0.108 0.535 0.831
O 0.688 0.526 0.224
O 0.924 0.873 0.795
O 0.288 0.486 0.639
O 0.208 0.857 0.972
O 0.900 0.538 0.027
O 0.543 0.190 0.938
O 0.234 0.183 0.737
O 0.345 0.247 0.132
O 0.929 0.183 0.538
O 0.392 0.166 0.326
O 0.589 0.525 0.833
O 0.583 0.893 0.409
V has 5 or 6 Cl/O at 1.60–2.50 Å; Sn has 2 to 6 Cl/O at 1.99–2.83 Å (uncounted ones from 2.58).
Volume 13.16 Å³/atom. Energy +6.7 meV/atom.

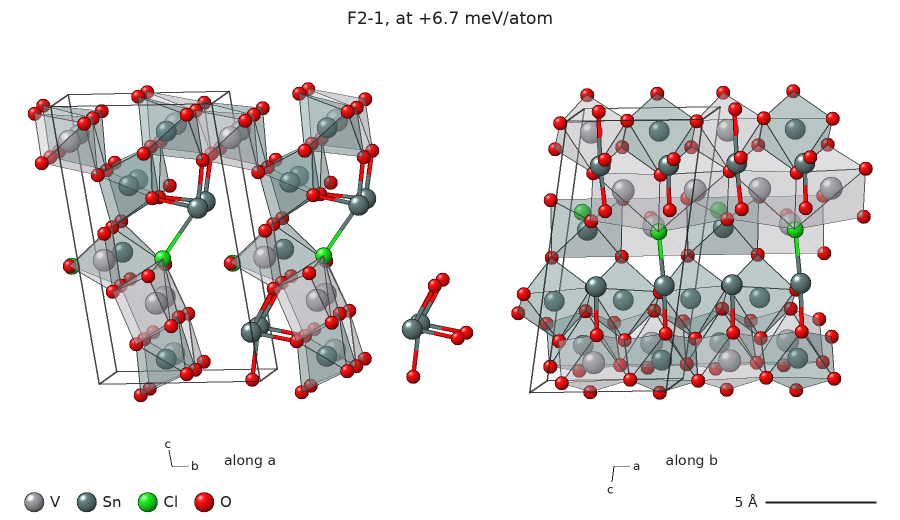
F2-1, at +6.7 meV/atom, seen along a (left) and along b (right), with its conventional cell outlined. Polyhedra are drawn round V and Sn where four to nine neighbours enclose it.

The special quasirandom structure of F2, relaxed:
P1; a 6.251, b 7.436, c 12.575, α 103.1, β 96.6, γ 102.5
V 0.901 0.686 0.915
V 0.378 0.036 0.148
V 0.962 0.514 0.293
V 0.721 0.037 0.148
V 0.508 0.324 0.688
V 0.125 0.421 0.080
Sn 0.622 0.053 0.420
Sn 0.007 0.323 0.688
Sn 0.738 0.057 0.867
Sn 0.631 0.435 0.079
Sn 0.345 0.728 0.612
Sn 0.401 0.681 0.907
Sn 0.149 0.151 0.408
Sn 0.233 0.056 0.868
Sn 0.844 0.732 0.624
Sn 0.454 0.557 0.309
Cl 0.064 0.815 0.425
Cl 0.714 0.425 0.414
O 0.210 0.611 0.216
O 0.424 0.871 0.801
O 0.777 0.462 0.648
O 0.208 0.407 0.373
O 0.707 0.882 0.989
O 0.390 0.550 0.027
O 0.042 0.206 0.948
O 0.735 0.168 0.735
O 0.849 0.291 0.141
O 0.425 0.167 0.524
O 0.830 0.058 0.302
O 0.091 0.542 0.832
O 0.708 0.618 0.229
O 0.923 0.867 0.810
O 0.283 0.460 0.641
O 0.234 0.883 0.988
O 0.904 0.555 0.026
O 0.542 0.209 0.942
O 0.234 0.179 0.740
O 0.372 0.294 0.146
O 0.929 0.164 0.521
O 0.360 0.053 0.301
O 0.602 0.536 0.832
O 0.550 0.790 0.432
V has 3 or 6 Cl/O at 1.88–2.39 Å; Sn has 2 to 6 Cl/O at 1.95–2.72 Å (uncounted ones from 2.41); V–V contacts of 2.14 Å.
Volume 13.04 Å³/atom. Energy +117.4 meV/atom.

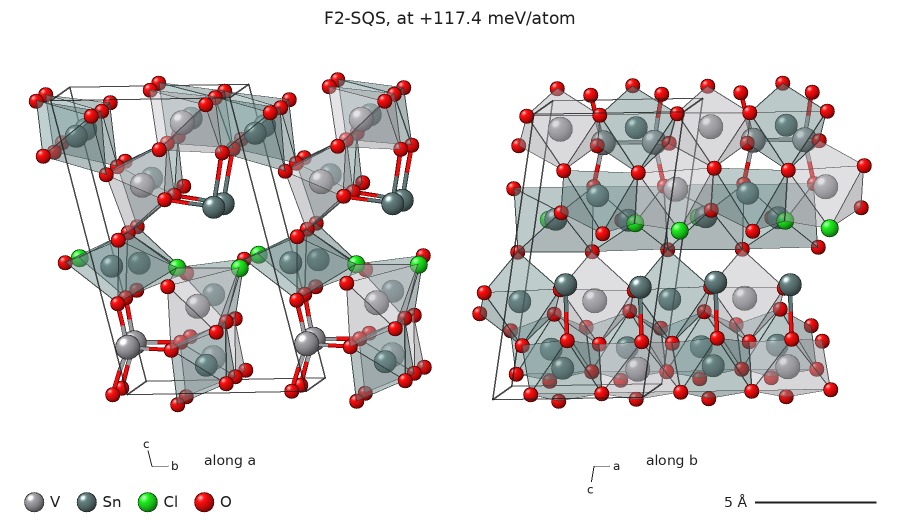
F2-SQS, at +117.4 meV/atom, seen along a (left) and along b (right), with its conventional cell outlined. Polyhedra are drawn round V and Sn where four to nine neighbours enclose it.

## Framework F3

Framework F3 was taken from state S373. In its cell of 63 atoms, V and Sn share sites, which gives 1307504 arrangements. With the shared sites taken as alike it has space group Cm, and 3 symmetry operations map the cell on itself. 851 distinct ones were relaxed. A lattice cluster expansion proposed most of them, by importance sampling, but every energy is the potential's own. In 33 the atoms left the framework as they relaxed.

At 300 K, kT = 0.02585 eV. For F3, the 10 largest terms g exp(−ΔE/kT), with ΔE in eV for the cell of 63 atoms above its lowest ordering, and g the number of arrangements that an ordering stands for:
3 × exp(−0.0000/0.02585) = 3
3 × exp(−0.0363/0.02585) = 0.7371
3 × exp(−0.0400/0.02585) = 0.6384
2.557 × exp(−0.0425/0.02585) = 0.4936
3 × exp(−0.0547/0.02585) = 0.3609
3 × exp(−0.0599/0.02585) = 0.2955
3 × exp(−0.0600/0.02585) = 0.2941
3 × exp(−0.0632/0.02585) = 0.2604
3 × exp(−0.0697/0.02585) = 0.2026
3 × exp(−0.0768/0.02585) = 0.1538
The other 841 orderings add 0.6692.
Z = 7.106, so F = −kT ln Z = -0.0507 eV for the cell, or -0.80 meV/atom. The mean ΔE is 0.0332 eV, so S = ln Z + ⟨ΔE⟩/kT = 1.961 + 1.286 = 3.247 k for the cell, against ln 1307504 = 14.084 k for a random arrangement.

At 900 K, kT = 0.07756 eV. For F3, the 10 largest terms g exp(−ΔE/kT), with ΔE in eV for the cell of 63 atoms above its lowest ordering, and g the number of arrangements that an ordering stands for:
3 × exp(−0.0000/0.07756) = 3
3 × exp(−0.0363/0.07756) = 1.879
3 × exp(−0.0400/0.07756) = 1.791
3 × exp(−0.0547/0.07756) = 1.481
2.557 × exp(−0.0425/0.07756) = 1.478
3 × exp(−0.0599/0.07756) = 1.386
3 × exp(−0.0600/0.07756) = 1.383
3 × exp(−0.0632/0.07756) = 1.328
3 × exp(−0.0697/0.07756) = 1.222
3 × exp(−0.0768/0.07756) = 1.114
The other 841 orderings add 17.4.
Z = 33.47, so F = −kT ln Z = -0.2723 eV for the cell, or -4.32 meV/atom. The mean ΔE is 0.1314 eV, so S = ln Z + ⟨ΔE⟩/kT = 3.511 + 1.694 = 5.205 k for the cell, against ln 1307504 = 14.084 k for a random arrangement.

For F3 against temperature: the mean energy and the free energy of the arrangements (meV/atom above the lowest state, without vibrations), their entropy and heat capacity (k per atom), the lowest ordering's share, and the Warren–Cowley parameters of nearest shared sites (V-Sn), which are negative where unlike neighbours are commoner than by chance. Where the atoms' sizes differ much, that shell can miss the longer bonds, and since the parameters are normalised by the overall composition they can then pass their usual bounds. An ordering's symmetry copies count as arrangements here. A random arrangement's entropy is 0.224 k per atom.
100 K: E +12.0, F +11.8, S 0.021, C 0.013, lowest 97%, α 0.05
200 K: E +12.2, F +11.6, S 0.039, C 0.035, lowest 67%, α 0.07; 5.0% rests on samples worth 1 independent ones
300 K: E +12.5, F +11.2, S 0.052, C 0.027, lowest 42%, α 0.10; 7.7% rests on samples worth 1 independent ones
450 K: E +12.8, F +10.4, S 0.061, C 0.022, lowest 25%, α 0.12; 10% rests on samples worth 2 independent ones
600 K: E +13.1, F +9.6, S 0.068, C 0.029, lowest 17%, α 0.13; 13% rests on samples worth 4 independent ones
750 K: E +13.5, F +8.7, S 0.075, C 0.036, lowest 12%, α 0.13; 17% rests on samples worth 8 independent ones
900 K: E +14.1, F +7.7, S 0.083, C 0.043, lowest 9.0%, α 0.14; 23% rests on samples worth 14 independent ones
1050 K: E +14.6, F +6.5, S 0.090, C 0.047, lowest 6.8%, α 0.13; 30% rests on samples worth 19 independent ones
1200 K: E +15.3, F +5.3, S 0.096, C 0.050, lowest 5.3%, α 0.13; 37% rests on samples worth 24 independent ones
1500 K: E +16.6, F +2.7, S 0.108, C 0.052, lowest 3.3%, α 0.12; 49% rests on samples worth 29 independent ones
1800 K: E +18.0, F -0.2, S 0.117, C 0.052, lowest 2.1%, α 0.10; 59% rests on samples worth 31 independent ones

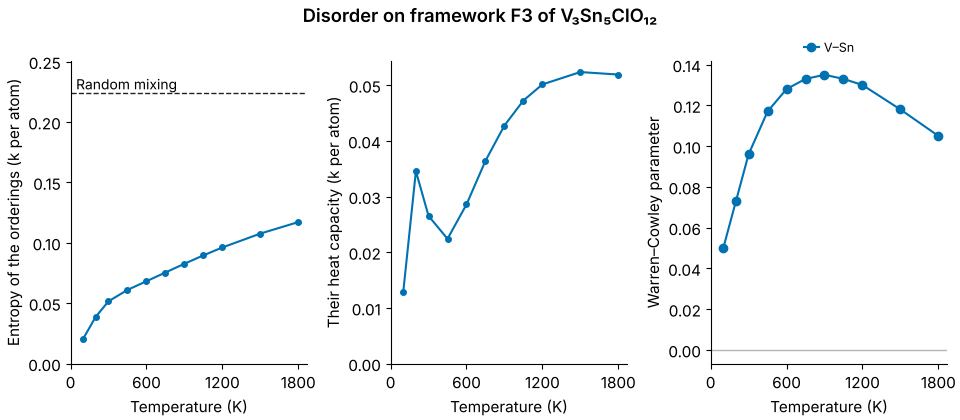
The orderings of framework F3 in equilibrium, without vibrations. Their entropy is 0.052 k per atom at 300 K and 0.083 at 900 K, against 0.224 for random mixing. A negative Warren–Cowley parameter means that unlike neighbours are commoner than by chance.

The lowest ordering of F3:
P1; a 9.460, b 9.966, c 11.083, α 113.2, β 106.5, γ 99.1
V 0.503 0.510 0.758
V 0.362 0.750 0.710
V 0.209 0.311 0.475
V 0.839 0.514 0.760
V 0.694 0.751 0.711
V 0.584 0.933 0.286
V 0.171 0.511 0.758
V 0.027 0.753 0.710
V 0.099 0.746 0.425
Sn 0.415 0.120 0.683
Sn 0.281 0.347 0.173
Sn 0.254 0.938 0.293
Sn 0.656 0.957 0.995
Sn 0.426 0.742 0.412
Sn 0.744 0.115 0.675
Sn 0.613 0.344 0.164
Sn 0.537 0.311 0.466
Sn 0.990 0.961 0.991
Sn 0.763 0.741 0.412
Sn 0.080 0.120 0.683
Sn 0.952 0.354 0.176
Sn 0.920 0.937 0.292
Sn 0.877 0.310 0.467
Sn 0.325 0.957 0.994
Cl 0.382 0.478 0.909
Cl 0.715 0.477 0.907
Cl 0.048 0.476 0.907
O 0.342 0.347 0.374
O 0.183 0.922 0.096
O 0.207 0.618 0.362
O 0.301 0.524 0.644
O 0.499 0.778 0.614
O 0.136 0.091 0.364
O 0.067 0.186 0.109
O 0.449 0.960 0.868
O 0.319 0.924 0.484
O 0.417 0.291 0.601
O 0.565 0.730 0.833
O 0.380 0.789 0.245
O 0.683 0.351 0.373
O 0.519 0.921 0.100
O 0.554 0.604 0.360
O 0.636 0.525 0.644
O 0.836 0.780 0.615
O 0.469 0.084 0.356
O 0.402 0.186 0.114
O 0.780 0.960 0.867
O 0.645 0.918 0.475
O 0.749 0.293 0.599
O 0.900 0.731 0.832
O 0.714 0.787 0.245
O 0.021 0.345 0.374
O 0.855 0.921 0.096
O 0.907 0.616 0.365
O 0.969 0.526 0.643
O 0.169 0.787 0.611
O 0.796 0.082 0.357
O 0.735 0.185 0.115
O 0.118 0.962 0.868
O 0.979 0.923 0.484
O 0.080 0.291 0.601
O 0.231 0.730 0.830
O 0.053 0.792 0.261
V has 4 or 6 Cl/O at 1.81–2.38 Å (uncounted ones from 2.23); Sn has 2 to 6 O at 1.98–2.24 Å.
Volume 13.90 Å³/atom. Energy +12.0 meV/atom.

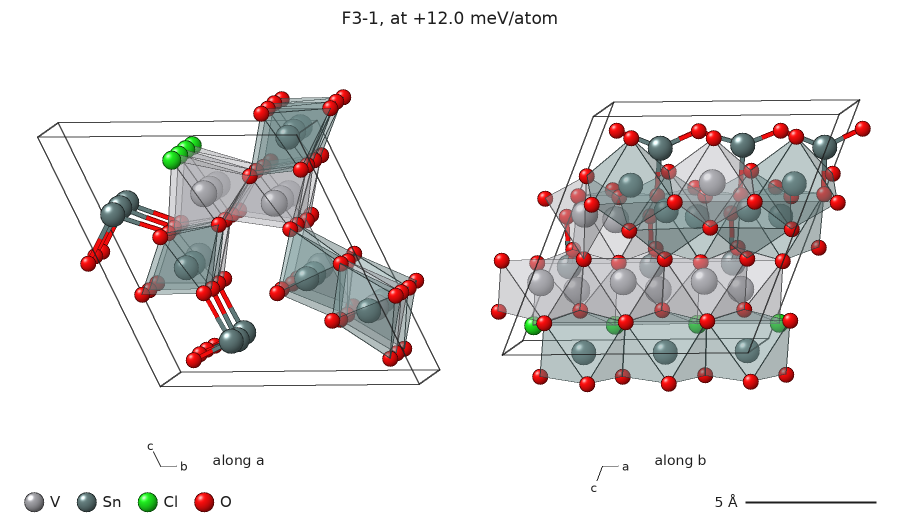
F3-1, at +12.0 meV/atom, seen along a (left) and along b (right), with its conventional cell outlined. Polyhedra are drawn round V and Sn where four to nine neighbours enclose it.

The special quasirandom structure of F3, relaxed:
P1; a 9.450, b 9.975, c 10.620, α 114.4, β 107.6, γ 98.6
V 0.294 0.392 0.225
V 0.360 0.757 0.714
V 0.658 0.999 0.991
V 0.412 0.736 0.384
V 0.733 0.095 0.674
V 0.579 0.936 0.281
V 0.959 0.374 0.207
V 0.031 0.741 0.701
V 0.088 0.720 0.382
Sn 0.558 0.563 0.849
Sn 0.402 0.091 0.673
Sn 0.243 0.932 0.273
Sn 0.215 0.313 0.492
Sn 0.870 0.574 0.864
Sn 0.616 0.357 0.183
Sn 0.683 0.751 0.683
Sn 0.548 0.308 0.498
Sn 0.988 0.012 0.981
Sn 0.735 0.701 0.358
Sn 0.191 0.523 0.804
Sn 0.070 0.075 0.674
Sn 0.905 0.924 0.263
Sn 0.874 0.303 0.491
Sn 0.332 0.997 0.002
Cl 0.362 0.396 0.922
Cl 0.794 0.319 0.930
Cl 0.123 0.521 0.998
O 0.353 0.358 0.393
O 0.178 0.966 0.093
O 0.196 0.550 0.294
O 0.323 0.537 0.686
O 0.467 0.750 0.580
O 0.126 0.082 0.363
O 0.072 0.242 0.114
O 0.442 0.982 0.858
O 0.291 0.890 0.453
O 0.413 0.283 0.613
O 0.582 0.775 0.842
O 0.377 0.792 0.221
O 0.684 0.350 0.393
O 0.532 0.970 0.109
O 0.505 0.581 0.314
O 0.638 0.533 0.662
O 0.814 0.717 0.561
O 0.458 0.084 0.355
O 0.384 0.231 0.115
O 0.775 0.993 0.819
O 0.643 0.899 0.473
O 0.745 0.262 0.612
O 0.904 0.776 0.834
O 0.690 0.771 0.200
O 0.021 0.359 0.396
O 0.854 0.962 0.084
O 0.895 0.563 0.291
O 0.975 0.529 0.685
O 0.153 0.740 0.585
O 0.803 0.074 0.366
O 0.753 0.216 0.134
O 0.115 0.976 0.841
O 0.960 0.870 0.444
O 0.090 0.300 0.623
O 0.241 0.752 0.854
O 0.031 0.775 0.203
V has 4 to 6 Cl/O at 1.88–2.66 Å (uncounted ones from 2.40); Sn has 3 to 6 Cl/O at 1.97–2.95 Å (uncounted ones from 2.64).
Volume 13.10 Å³/atom. Energy +86.7 meV/atom.

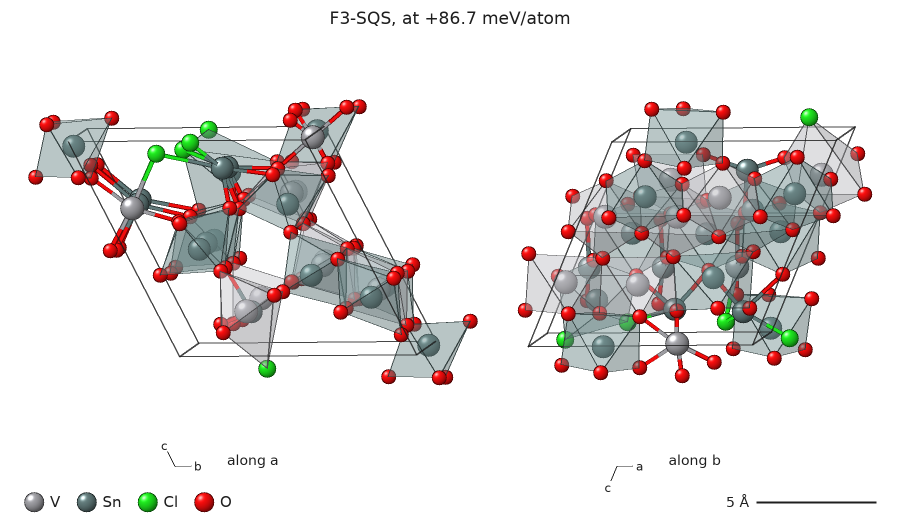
F3-SQS, at +86.7 meV/atom, seen along a (left) and along b (right), with its conventional cell outlined. Polyhedra are drawn round V and Sn where four to nine neighbours enclose it.

## Competing phases

117 phases of these elements were relaxed in the same potential. They are known or predicted structures, some with an element swapped. The lowest mixture of them with the composition V3Sn5ClO12, by shares of the atoms, with formation energies in eV per atom:
0.3571 of V2O3 (R-3c), -2.5229
0.4643 of SnO2 (P42/mnm), -1.9610
0.0119 of Sn (Fd-3m), 0.0000
The mixture's formation energy is -2.0273 and that of the lowest state of V3Sn5ClO12 is -1.9362 eV per atom, so the crystal lies 91.1 meV/atom above the mixture at 0 K, without zero-point energy. A competing phase that the list lacks would raise that height.

Other phases, with the space group that each started in, its formation energy in eV per atom and its height in meV per atom above that mixture's plane:
SnCl2 (P21/c) -1.060, 0
SnCl2 (Pnma) -1.060, 0
V2O3 (Ia-3) -2.516, +7
SnCl2 (P63/m) -1.053, +7
SnO2 (Pbcn) -1.950, +11
V3O5 (P21/c) -2.520, +29
V3O5 (C2/c) -2.520, +29
Sn5O6 (P21/c) -1.571, +33
Sn (I41/amd) 0.037, +36
SnO (P4/nmm) -1.431, +40
SnO (Cmce) -1.431, +40
Sn3O4 (P42/mbc) -1.638, +43
Sn3O4 (Pbam) -1.638, +43
SnO (Pca21) -1.421, +49
V4O7 (P-1) -2.504, +57
Sn (Pm-3n) 0.063, +63
VSn2Cl6 (P21/c) -1.205, +66
V5O9 (P-1) -2.494, +73
V5O9 (P-1) -2.494, +74
Sn2O3 (R-3) -1.689, +76
V2O3 (C2/m) -2.439, +84
Sn (I4/mmm) 0.085, +85
VClO (Pmmn) -2.055, +87
V6O11 (P-1) -2.483, +89
V6O11 (P-1) -2.482, +90
VSnO3 (P4mm) -2.049, +95
V5O8 (C2/m) -2.443, +96
V7O13 (P-1) -2.475, +100
V8O15 (P-1) -2.473, +105
VSnO4 (Cmmm) -2.168, +109
V9O17 (P-1) -2.468, +111
V9O17 (P-1) -2.467, +112
V3O4 (Fd-3m) -2.373, +120
V3O4 (Pbcm) -2.364, +129
V3SnO8 (P2) -2.296, +139
V6O11 (Cmcm) -2.424, +148
VO2 (P21/c) -2.441, +152
VO2 (P42/mnm) -2.433, +160
V3SnO8 (Cm) -2.251, +184
VCl2 (P-3m1) -1.497, +195
VCl2 (R-3m) -1.496, +196
V6O13 (P21/c) -2.398, +213
V6O13 (C2/m) -2.395, +216
VSnCl6 (P-31c) -1.209, +220
V6O13 (Fmmm) -2.389, +222
V4O9 (Pnma) -2.368, +251
V3Cl8 (P-3m1) -1.417, +257
VCl3 (R-3) -1.407, +259
SnCl4 (C2/c) -1.013, +259
VCl3 (C2/m) -1.407, +260
VCl2O (C2/c) -1.745, +260
SnCl4 (P21/c) -1.012, +260
VCl2O (Immm) -1.744, +261
VCl2O (Imm2) -1.744, +261
SnCl4 (Pa-3) -1.009, +263
VCl3 (P3212) -1.393, +273
V3O7 (C2/c) -2.346, +282
VO (Pm-3m) -2.126, +293
V3O7 (I4/mmm) -2.333, +294
V3O7 (Pmmn) -2.328, +300
V2SnO7 (Pa-3) -2.130, +308
V2O5 (Pmmn) -2.286, +357
V2O5 (P21/m) -2.279, +364
V4SnO12 (C2) -2.158, +364
V5O12 (P1) -2.262, +372
V5O12 (P21/c) -2.242, +392
V5O12 (C2) -2.238, +396
V2O5 (Pnma) -2.242, +401
V5O12 (C2) -2.209, +425
VSn2 (Fddd) -0.147, +485
VSn2 (I4/mcm) -0.127, +505
VCl3O (Pnma) -1.401, +520
VCl3O (P-421m) -1.396, +526
VCl3O (P42/mnm) -1.395, +527
VCl4 (P2/m) -1.116, +535
V4Cl15O (P1) -1.182, +537
VCl4 (P-1) -1.114, +538
VClO2 (P21/c) -1.801, +542
VCl4 (P2/c) -1.080, +571
VCl4 (P2/c) -1.065, +586
VO3 (C2/m) -1.978, +702
VCl5 (P-1) -0.900, +742
VCl5 (P21/c) -0.898, +743
VCl5 (C2/m) -0.897, +744
VCl5 (P63/mmc) -0.875, +766
VSn (P6/mmm) -0.145, +802
VSn (I4/mmm) -0.081, +866
V2Sn (I4/mmm) -0.169, +1094
V3Sn (Pm-3n) -0.180, +1241
V3Sn (P63/mmc) -0.111, +1310
V8O (P42/mnm) -0.535, +1476
V5Sn (Cmmm) -0.093, +1486
V7Sn (Pmma) -0.089, +1569
V7Sn (I4/mmm) -0.081, +1577
Cl2 (Cmce) 0.000, +1590
V8Sn (I4/mmm) -0.061, +1624
Cl2 (P42/ncm) 0.080, +1670
V (Im-3m) 0.000, +1895
Cl2O (C2/m) 0.021, +2062
V (Fm-3m) 0.234, +2130
V (P63/mmc) 0.262, +2158
O2 (C2/m) 0.000, +2942
O2 (P41212) 0.003, +2944

## The polymorphs against temperature

A polymorph is one ordered structure, or one framework with all its orderings, and states of nearly the same structure count as one. Its free energy is its static energy, with the free energy of its own orderings if it has any, plus harmonic vibrations, which for a framework are interpolated between those of up to three orderings. The symmetry copies of a framework's lowest ordering don't count as entropy in it, though some may remain where its symmetry wasn't found. Polymorphs don't mix: at each temperature the crystal takes the one of lowest free energy. The harmonic estimate flatters floppy frameworks, above all when hot, and knows nothing of melting. Orderings are worked out for only a few frameworks at most, so any other polymorph has no entropy of mixing, and its free energy is an upper bound.

The polymorphs in order of free energy at 300 K, with the space group (at a tolerance of its own, so it can differ from the other tables') and the volume in Å³/atom of the lowest state, and the energy in meV per atom above the products: static, and then the free energy at 100, 300, 600 and 900 K:
F1, P1, 12.92: +91.9; +92.8, +93.1, +91.0, +89.7 (orderings of one framework)
F2, P1, 13.16: +97.8; +98.7, +98.4, +98.2, +99.9 (orderings of one framework)
F3, P1, 13.90: +103.0; +103.1, +102.2, +100.3, +100.3 (orderings of one framework)
S420, P1, 13.92: +105.3; +105.5, +105.0, +104.6, +106.5
S473, P1, 13.81: +109.2; +107.8, +105.5, +102.0, +100.8
S446, P1, 13.90: +107.2; +107.1, +106.3, +105.2, +106.5
S465, P1, 13.42: +108.8; +108.4, +106.9, +105.1, +105.7
S449, P1, 13.87: +107.4; +107.9, +107.6, +107.5, +109.9
S487, P1, 13.66: +109.7; +109.3, +108.0, +106.0, +106.3 (its lowest state is S484)
S532, P1, 13.76: +113.0; +111.1, +108.6, +104.5, +102.7
S470, P1, 13.81: +109.1; +109.5, +108.8, +108.2, +109.9
S472, P1, 13.40: +109.1; +109.3, +109.0, +108.7, +110.8
S474, P1, 13.55: +109.2; +109.5, +109.2, +108.9, +111.0 (vibrations borrowed from the most alike state)
S583, P1, 13.84: +115.5; +113.5, +111.2, +107.1, +105.3
S582, P1, 13.85: +115.5; +113.7, +111.7, +108.3, +107.1
S698, P1, 13.84: +120.1; +117.8, +115.3, +110.9, +108.7

Would V3Sn5ClO12 split into other compounds? At each temperature in K, its lowest polymorph, that polymorph's free energy in meV per atom above the products', so that it splits where this is positive, and the reaction:
900: F1, +89.7; 2 V3Sn5ClO12 → 3 V2O3 + 6 SnO2 + 3 SnO + SnCl2 (gas)

The products are the lowest mixture of the competing phases at each temperature, as ordered harmonic solids or ideal gases at 1 bar. There are no liquids, so a temperature at which a gas appears is rough. They form no solid solutions, which flatters a hot crystal. Nothing here says how fast it would split.

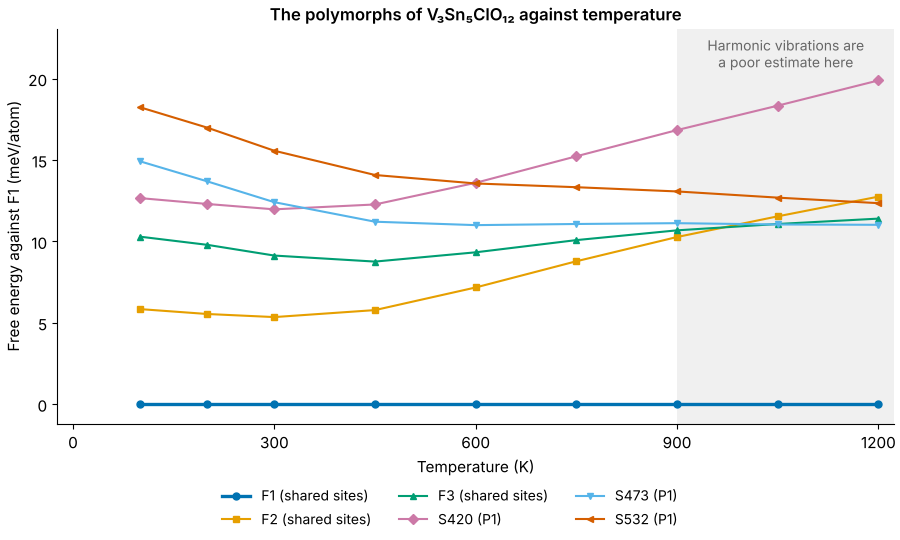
The free energies of the 6 polymorphs that come nearest to the lowest at some temperature up to 900 K, each with harmonic vibrations and any orderings of its own. The lowest is F1 from 100 to 900 K. The next is F2 at 300 K, 5.4 meV/atom higher, and F2 at 900 K, 10.3 meV/atom higher.

